# The melt: density, structure, diffusion and viscosity: La4Pr3Mo4O24, polymorph F2

The nominal charges in La4Pr3Mo4O24 are La +3, Pr +4, Mo +6 and O -2.

Classical molecular dynamics of the melt in a learned interatomic potential, with diffusion from mean squared displacements and viscosity from the Green–Kubo relation. A melt has no memory of a polymorph, so this holds for the composition. The box holds 420 atoms for 82 ps, so the melt cannot part into two liquids or lose a gas as a real one might, and diffusion in so small a box is somewhat too slow. The nuclei are classical, and the potential has no explicit electrons.

A box of 420 atoms was melted at 2440 K and drawn out into a cube. Copies were run at 1.05, 1.2 and 1.35 times 1760 K, from which a slab of polymorph F2 showed signs of melting beside its melt in the runs on the crystal. The melting point may lie well below that. Each settled for 12 ps and was measured for 20 ps at zero pressure, and then ran for 50 ps at its mean volume with a weak thermostat. The time step was 2 fs.

A run is left out if it swelled to over 2.5 times the volume of the crystal at rest, as when something boils off, or if its volume drifted steadily by over 6% from the first three tenths of the measured stretch to the last three. So is any run hotter than one that swelled.

| T (K) | Volume over the crystal's | Drift (%) | Kept |
| --- | --- | --- | --- |
| 1850 | 1.30 ± 0.02 | -2.7 | yes |
| 2110 | 1.32 ± 0.01 | -0.4 | yes |
| 2380 | 1.36 ± 0.03 | -4.4 | yes |

At 2380 K the volume still changed by over 3%, so the values there are rough.

## Density and heat capacity

The enthalpy is measured from the crystal at rest, whose volume is 13.26 Å³ per atom. Errors are from five blocks, and are doubled, since a melt's blocks are correlated. The density is 1.66054 × 49.889/V, where 49.889 is the mean atomic mass.

| T set (K) | T found (K) | Enthalpy (meV/atom) | V (Å³/atom) | Density (g/cm³) |
| --- | --- | --- | --- | --- |
| 1850 | 1871 | 648.7 ± 5.2 | 17.30 ± 0.25 | 4.790 ± 0.069 |
| 2110 | 2117 | 734.9 ± 12.0 | 17.54 ± 0.08 | 4.722 ± 0.022 |
| 2380 | 2383 | 827.8 ± 11.3 | 18.04 ± 0.40 | 4.593 ± 0.102 |

A melt that is still settling, or boiling, shows a drift. These are successive tenths of each measured stretch, as the enthalpy and V.

| Tenth | 1850 K | 2110 K | 2380 K |
| --- | --- | --- | --- |
| 1 | 655.2, 17.74 | 728.7, 17.41 | 837.4, 18.87 |
| 2 | 644.8, 17.59 | 738.2, 17.61 | 835.7, 18.60 |
| 3 | 645.5, 17.57 | 732.9, 17.62 | 836.0, 18.42 |
| 4 | 654.9, 17.47 | 739.9, 17.33 | 806.3, 17.94 |
| 5 | 657.0, 17.14 | 756.3, 17.54 | 814.9, 17.67 |
| 6 | 648.3, 16.96 | 755.4, 17.84 | 802.2, 17.50 |
| 7 | 632.4, 17.01 | 735.1, 17.67 | 835.7, 17.92 |
| 8 | 644.8, 17.29 | 724.5, 17.48 | 839.8, 17.71 |
| 9 | 660.8, 17.13 | 720.8, 17.50 | 828.6, 17.95 |
| 10 | 643.8, 17.05 | 716.9, 17.44 | 841.0, 17.77 |

A straight line's slope is Σ (T − T̄) y / Σ (T − T̄)², with the temperatures found, and its error is from the points' errors or their scatter, whichever is larger. With y = ln V the expansion is 10.79/131139 = 82 ± 52 × 10⁻⁶/K, and with y the enthalpy the heat capacity is 45851/131139 = 0.3496 meV/K per atom, or 4.06 ± 0.28 k.

## Structure

g(r) is the density of one element's atoms at a distance r from another's, over their mean density. It was gathered in steps of 0.05 Å, and is printed in steps of 0.1 Å from the first that isn't empty.

At 1850 K:

| r (Å) | O–O | O–Mo | O–La | O–Pr | Mo–Mo | Mo–La | Mo–Pr | La–La | La–Pr | Pr–Pr |
| --- | --- | --- | --- | --- | --- | --- | --- | --- | --- | --- |
| 1.15 | 0.10 | 0 | 0 | 0 | 0 | 0 | 0 | 0 | 0 | 0 |
| 1.25 | 0.14 | 0 | 0 | 0 | 0 | 0 | 0 | 0 | 0 | 0 |
| 1.35 | 0.12 | 0 | 0 | 0 | 0 | 0 | 0 | 0 | 0 | 0 |
| 1.45 | 0.17 | 0 | 0 | 0 | 0 | 0 | 0 | 0 | 0 | 0 |
| 1.55 | 0.15 | 0.09 | 0 | 0 | 0 | 0 | 0 | 0 | 0 | 0 |
| 1.65 | 0.07 | 3.04 | 0 | 0 | 0 | 0 | 0 | 0 | 0 | 0 |
| 1.75 | 0.01 | 10.30 | 0 | 0.03 | 0 | 0 | 0 | 0 | 0 | 0 |
| 1.85 | 0 | 8.03 | 0.01 | 0.20 | 0 | 0 | 0 | 0 | 0 | 0 |
| 1.95 | 0 | 3.01 | 0.09 | 0.63 | 0 | 0 | 0 | 0 | 0 | 0 |
| 2.05 | 0.01 | 1.07 | 0.55 | 1.43 | 0 | 0 | 0 | 0 | 0 | 0 |
| 2.15 | 0.03 | 0.52 | 1.45 | 2.36 | 0 | 0 | 0 | 0 | 0 | 0 |
| 2.25 | 0.12 | 0.34 | 2.53 | 3.14 | 0 | 0 | 0 | 0 | 0 | 0 |
| 2.35 | 0.30 | 0.24 | 3.16 | 3.32 | 0 | 0 | 0 | 0 | 0 | 0 |
| 2.45 | 0.64 | 0.17 | 3.25 | 2.88 | 0 | 0 | 0 | 0 | 0 | 0 |
| 2.55 | 1.08 | 0.14 | 2.82 | 2.32 | 0 | 0 | 0 | 0 | 0 | 0 |
| 2.65 | 1.55 | 0.15 | 2.19 | 1.75 | 0 | 0 | 0 | 0 | 0 | 0 |
| 2.75 | 1.89 | 0.16 | 1.67 | 1.31 | 0.01 | 0 | 0 | 0 | 0 | 0 |
| 2.85 | 2.03 | 0.18 | 1.29 | 0.98 | 0.01 | 0 | 0.01 | 0 | 0 | 0 |
| 2.95 | 1.93 | 0.24 | 0.99 | 0.80 | 0.01 | 0.02 | 0.03 | 0 | 0 | 0.01 |
| 3.05 | 1.69 | 0.27 | 0.75 | 0.67 | 0.04 | 0.10 | 0.17 | 0 | 0.01 | 0.04 |
| 3.15 | 1.46 | 0.34 | 0.66 | 0.58 | 0.07 | 0.35 | 0.55 | 0.02 | 0.03 | 0.14 |
| 3.25 | 1.27 | 0.43 | 0.60 | 0.56 | 0.16 | 0.86 | 0.98 | 0.08 | 0.11 | 0.45 |
| 3.35 | 1.13 | 0.52 | 0.53 | 0.50 | 0.14 | 1.60 | 1.71 | 0.20 | 0.33 | 0.86 |
| 3.45 | 1.03 | 0.59 | 0.52 | 0.49 | 0.28 | 2.10 | 1.94 | 0.58 | 0.80 | 1.64 |
| 3.55 | 0.96 | 0.68 | 0.51 | 0.49 | 0.33 | 2.45 | 2.30 | 1.02 | 1.24 | 2.34 |
| 3.65 | 0.92 | 0.78 | 0.54 | 0.54 | 0.41 | 2.61 | 2.31 | 1.54 | 1.80 | 2.89 |
| 3.75 | 0.87 | 0.86 | 0.56 | 0.58 | 0.60 | 2.83 | 2.38 | 2.01 | 2.09 | 3.26 |
| 3.85 | 0.84 | 0.96 | 0.59 | 0.61 | 0.63 | 2.85 | 2.38 | 2.31 | 2.33 | 3.31 |
| 3.95 | 0.82 | 1.02 | 0.66 | 0.70 | 0.71 | 2.78 | 2.30 | 2.35 | 2.27 | 2.92 |
| 4.05 | 0.82 | 1.09 | 0.71 | 0.76 | 0.85 | 2.62 | 2.07 | 2.22 | 2.26 | 2.83 |
| 4.15 | 0.81 | 1.19 | 0.77 | 0.84 | 1.06 | 2.20 | 1.73 | 2.20 | 1.98 | 2.43 |
| 4.25 | 0.82 | 1.24 | 0.85 | 0.90 | 1.00 | 1.78 | 1.43 | 1.91 | 1.93 | 2.24 |
| 4.35 | 0.85 | 1.28 | 0.94 | 0.99 | 1.05 | 1.51 | 1.11 | 1.65 | 1.60 | 1.68 |
| 4.45 | 0.88 | 1.31 | 1.02 | 1.09 | 1.24 | 1.16 | 0.95 | 1.49 | 1.37 | 1.58 |
| 4.55 | 0.90 | 1.28 | 1.11 | 1.15 | 1.22 | 0.93 | 0.75 | 1.24 | 1.14 | 1.10 |
| 4.65 | 0.91 | 1.26 | 1.20 | 1.24 | 1.25 | 0.77 | 0.72 | 1.08 | 0.93 | 0.96 |
| 4.75 | 0.95 | 1.19 | 1.24 | 1.31 | 1.28 | 0.65 | 0.67 | 0.90 | 0.82 | 0.82 |
| 4.85 | 0.97 | 1.10 | 1.29 | 1.29 | 1.27 | 0.61 | 0.61 | 0.80 | 0.75 | 0.66 |
| 4.95 | 0.98 | 1.06 | 1.34 | 1.28 | 1.25 | 0.58 | 0.60 | 0.69 | 0.69 | 0.65 |
| 5.05 | 1.01 | 1.02 | 1.32 | 1.28 | 1.24 | 0.55 | 0.57 | 0.66 | 0.59 | 0.56 |
| 5.15 | 1.04 | 0.98 | 1.30 | 1.27 | 1.18 | 0.58 | 0.59 | 0.67 | 0.56 | 0.56 |
| 5.25 | 1.05 | 0.96 | 1.21 | 1.18 | 1.21 | 0.56 | 0.60 | 0.56 | 0.53 | 0.50 |
| 5.35 | 1.07 | 0.95 | 1.17 | 1.13 | 1.25 | 0.58 | 0.63 | 0.59 | 0.51 | 0.56 |
| 5.45 | 1.08 | 0.96 | 1.09 | 1.07 | 1.13 | 0.61 | 0.62 | 0.60 | 0.51 | 0.51 |
| 5.55 | 1.08 | 0.96 | 1.04 | 1.04 | 1.13 | 0.61 | 0.70 | 0.53 | 0.52 | 0.46 |
| 5.65 | 1.08 | 1.00 | 0.99 | 0.99 | 1.13 | 0.65 | 0.72 | 0.58 | 0.52 | 0.51 |
| 5.75 | 1.07 | 1.01 | 0.97 | 0.98 | 1.19 | 0.66 | 0.76 | 0.62 | 0.58 | 0.55 |
| 5.85 | 1.05 | 1.03 | 0.95 | 0.95 | 1.14 | 0.74 | 0.86 | 0.67 | 0.58 | 0.61 |
| 5.95 | 1.03 | 1.05 | 0.93 | 0.94 | 1.12 | 0.77 | 0.89 | 0.71 | 0.68 | 0.68 |

At 2110 K:

| r (Å) | O–O | O–Mo | O–La | O–Pr | Mo–Mo | Mo–La | Mo–Pr | La–La | La–Pr | Pr–Pr |
| --- | --- | --- | --- | --- | --- | --- | --- | --- | --- | --- |
| 1.15 | 0.05 | 0 | 0 | 0 | 0 | 0 | 0 | 0 | 0 | 0 |
| 1.25 | 0.12 | 0 | 0 | 0 | 0 | 0 | 0 | 0 | 0 | 0 |
| 1.35 | 0.14 | 0 | 0 | 0 | 0 | 0 | 0 | 0 | 0 | 0 |
| 1.45 | 0.20 | 0 | 0 | 0 | 0 | 0 | 0 | 0 | 0 | 0 |
| 1.55 | 0.16 | 0.13 | 0 | 0 | 0 | 0 | 0 | 0 | 0 | 0 |
| 1.65 | 0.07 | 3.35 | 0 | 0 | 0 | 0 | 0 | 0 | 0 | 0 |
| 1.75 | 0.03 | 9.84 | 0 | 0.05 | 0 | 0 | 0 | 0 | 0 | 0 |
| 1.85 | 0.01 | 7.95 | 0.02 | 0.28 | 0 | 0 | 0 | 0 | 0 | 0 |
| 1.95 | 0 | 3.29 | 0.15 | 0.72 | 0 | 0 | 0 | 0 | 0 | 0 |
| 2.05 | 0.01 | 1.20 | 0.67 | 1.53 | 0 | 0 | 0 | 0 | 0 | 0 |
| 2.15 | 0.05 | 0.58 | 1.59 | 2.46 | 0 | 0 | 0 | 0 | 0 | 0 |
| 2.25 | 0.16 | 0.36 | 2.55 | 3.02 | 0 | 0 | 0 | 0 | 0 | 0 |
| 2.35 | 0.39 | 0.27 | 3.06 | 3.00 | 0 | 0 | 0 | 0 | 0 | 0 |
| 2.45 | 0.70 | 0.20 | 3.07 | 2.81 | 0 | 0 | 0 | 0 | 0 | 0 |
| 2.55 | 1.12 | 0.17 | 2.64 | 2.17 | 0 | 0 | 0 | 0 | 0 | 0 |
| 2.65 | 1.54 | 0.17 | 2.08 | 1.75 | 0 | 0 | 0 | 0 | 0 | 0 |
| 2.75 | 1.82 | 0.18 | 1.65 | 1.36 | 0 | 0 | 0 | 0 | 0 | 0 |
| 2.85 | 1.93 | 0.19 | 1.30 | 1.05 | 0.01 | 0.01 | 0.02 | 0 | 0 | 0 |
| 2.95 | 1.86 | 0.24 | 1.02 | 0.81 | 0.05 | 0.04 | 0.06 | 0 | 0.01 | 0 |
| 3.05 | 1.65 | 0.29 | 0.81 | 0.69 | 0.08 | 0.15 | 0.24 | 0.01 | 0.02 | 0.04 |
| 3.15 | 1.44 | 0.36 | 0.67 | 0.65 | 0.09 | 0.50 | 0.58 | 0.03 | 0.07 | 0.13 |
| 3.25 | 1.28 | 0.41 | 0.62 | 0.56 | 0.17 | 0.97 | 1.08 | 0.10 | 0.21 | 0.29 |
| 3.35 | 1.11 | 0.48 | 0.58 | 0.56 | 0.23 | 1.62 | 1.48 | 0.19 | 0.38 | 0.87 |
| 3.45 | 1.02 | 0.59 | 0.56 | 0.53 | 0.31 | 2.05 | 2.07 | 0.51 | 0.93 | 1.24 |
| 3.55 | 0.95 | 0.66 | 0.56 | 0.55 | 0.30 | 2.44 | 2.25 | 0.90 | 1.36 | 1.82 |
| 3.65 | 0.93 | 0.76 | 0.56 | 0.56 | 0.53 | 2.59 | 2.34 | 1.40 | 1.88 | 2.06 |
| 3.75 | 0.90 | 0.85 | 0.59 | 0.60 | 0.58 | 2.70 | 2.49 | 1.54 | 2.27 | 2.35 |
| 3.85 | 0.88 | 0.94 | 0.64 | 0.65 | 0.66 | 2.63 | 2.27 | 1.77 | 2.44 | 2.34 |
| 3.95 | 0.84 | 1.03 | 0.65 | 0.70 | 0.78 | 2.59 | 2.34 | 2.10 | 2.49 | 2.30 |
| 4.05 | 0.83 | 1.11 | 0.72 | 0.74 | 0.82 | 2.48 | 2.09 | 1.99 | 2.44 | 2.41 |
| 4.15 | 0.83 | 1.17 | 0.81 | 0.80 | 0.88 | 2.19 | 1.88 | 1.87 | 2.14 | 1.96 |
| 4.25 | 0.84 | 1.17 | 0.85 | 0.91 | 1.00 | 1.77 | 1.52 | 1.73 | 2.01 | 1.83 |
| 4.35 | 0.85 | 1.27 | 0.93 | 0.99 | 1.01 | 1.44 | 1.22 | 1.69 | 1.81 | 1.57 |
| 4.45 | 0.86 | 1.24 | 1.00 | 1.07 | 1.12 | 1.14 | 1.03 | 1.45 | 1.46 | 1.18 |
| 4.55 | 0.91 | 1.24 | 1.11 | 1.13 | 1.10 | 1.02 | 0.87 | 1.29 | 1.20 | 1.18 |
| 4.65 | 0.91 | 1.23 | 1.17 | 1.16 | 1.16 | 0.82 | 0.80 | 1.05 | 1.05 | 0.92 |
| 4.75 | 0.95 | 1.16 | 1.23 | 1.25 | 1.15 | 0.67 | 0.67 | 0.98 | 0.89 | 0.73 |
| 4.85 | 0.97 | 1.13 | 1.26 | 1.26 | 1.19 | 0.66 | 0.65 | 0.90 | 0.79 | 0.62 |
| 4.95 | 0.99 | 1.07 | 1.27 | 1.27 | 1.10 | 0.63 | 0.60 | 0.78 | 0.72 | 0.61 |
| 5.05 | 1.01 | 1.02 | 1.29 | 1.28 | 1.21 | 0.56 | 0.66 | 0.67 | 0.67 | 0.63 |
| 5.15 | 1.02 | 0.98 | 1.25 | 1.23 | 1.29 | 0.60 | 0.61 | 0.69 | 0.63 | 0.54 |
| 5.25 | 1.04 | 1.00 | 1.22 | 1.18 | 1.24 | 0.59 | 0.61 | 0.62 | 0.58 | 0.56 |
| 5.35 | 1.06 | 1.00 | 1.18 | 1.13 | 1.16 | 0.63 | 0.61 | 0.61 | 0.54 | 0.62 |
| 5.45 | 1.07 | 0.95 | 1.12 | 1.10 | 1.21 | 0.63 | 0.73 | 0.59 | 0.59 | 0.58 |
| 5.55 | 1.06 | 0.99 | 1.05 | 1.05 | 1.14 | 0.65 | 0.67 | 0.58 | 0.57 | 0.60 |
| 5.65 | 1.06 | 0.99 | 1.00 | 1.03 | 1.14 | 0.67 | 0.75 | 0.63 | 0.60 | 0.67 |
| 5.75 | 1.06 | 1.03 | 0.96 | 0.98 | 1.16 | 0.68 | 0.75 | 0.65 | 0.59 | 0.65 |
| 5.85 | 1.06 | 1.05 | 0.95 | 0.96 | 1.11 | 0.76 | 0.79 | 0.62 | 0.62 | 0.69 |
| 5.95 | 1.04 | 1.03 | 0.94 | 0.95 | 1.17 | 0.75 | 0.77 | 0.73 | 0.72 | 0.75 |

At 2380 K:

| r (Å) | O–O | O–Mo | O–La | O–Pr | Mo–Mo | Mo–La | Mo–Pr | La–La | La–Pr | Pr–Pr |
| --- | --- | --- | --- | --- | --- | --- | --- | --- | --- | --- |
| 1.15 | 0.06 | 0 | 0 | 0 | 0 | 0 | 0 | 0 | 0 | 0 |
| 1.25 | 0.12 | 0 | 0 | 0 | 0 | 0 | 0 | 0 | 0 | 0 |
| 1.35 | 0.15 | 0 | 0 | 0 | 0 | 0 | 0 | 0 | 0 | 0 |
| 1.45 | 0.19 | 0 | 0 | 0 | 0 | 0 | 0 | 0 | 0 | 0 |
| 1.55 | 0.14 | 0.20 | 0 | 0 | 0 | 0 | 0 | 0 | 0 | 0 |
| 1.65 | 0.06 | 3.61 | 0 | 0.01 | 0 | 0 | 0 | 0 | 0 | 0 |
| 1.75 | 0.02 | 9.91 | 0 | 0.10 | 0 | 0 | 0 | 0 | 0 | 0 |
| 1.85 | 0.01 | 7.93 | 0.03 | 0.37 | 0 | 0 | 0 | 0 | 0 | 0 |
| 1.95 | 0.01 | 3.29 | 0.24 | 0.94 | 0 | 0 | 0 | 0 | 0 | 0 |
| 2.05 | 0.02 | 1.33 | 0.82 | 1.70 | 0 | 0 | 0 | 0 | 0 | 0 |
| 2.15 | 0.07 | 0.63 | 1.72 | 2.54 | 0 | 0 | 0 | 0 | 0 | 0 |
| 2.25 | 0.18 | 0.35 | 2.53 | 2.95 | 0 | 0 | 0 | 0 | 0 | 0 |
| 2.35 | 0.40 | 0.27 | 2.96 | 2.99 | 0 | 0 | 0 | 0 | 0 | 0 |
| 2.45 | 0.77 | 0.19 | 2.92 | 2.59 | 0 | 0 | 0 | 0 | 0 | 0 |
| 2.55 | 1.14 | 0.16 | 2.45 | 2.10 | 0 | 0 | 0 | 0 | 0 | 0 |
| 2.65 | 1.52 | 0.18 | 2.08 | 1.70 | 0 | 0 | 0 | 0 | 0 | 0 |
| 2.75 | 1.78 | 0.18 | 1.62 | 1.25 | 0 | 0 | 0.01 | 0 | 0 | 0.01 |
| 2.85 | 1.87 | 0.21 | 1.26 | 1.02 | 0.01 | 0.01 | 0 | 0 | 0 | 0 |
| 2.95 | 1.80 | 0.25 | 1.02 | 0.86 | 0.08 | 0.06 | 0.09 | 0 | 0.02 | 0.02 |
| 3.05 | 1.64 | 0.30 | 0.84 | 0.69 | 0.08 | 0.22 | 0.28 | 0.01 | 0.01 | 0.06 |
| 3.15 | 1.43 | 0.34 | 0.75 | 0.66 | 0.14 | 0.52 | 0.68 | 0.03 | 0.08 | 0.22 |
| 3.25 | 1.25 | 0.42 | 0.64 | 0.58 | 0.20 | 1.05 | 1.11 | 0.13 | 0.24 | 0.49 |
| 3.35 | 1.13 | 0.50 | 0.63 | 0.59 | 0.30 | 1.61 | 1.56 | 0.33 | 0.44 | 0.97 |
| 3.45 | 1.04 | 0.57 | 0.58 | 0.56 | 0.36 | 2.01 | 1.91 | 0.58 | 0.87 | 1.54 |
| 3.55 | 0.96 | 0.66 | 0.59 | 0.59 | 0.30 | 2.36 | 2.12 | 1.10 | 1.30 | 2.00 |
| 3.65 | 0.93 | 0.75 | 0.59 | 0.58 | 0.56 | 2.57 | 2.41 | 1.44 | 1.60 | 2.70 |
| 3.75 | 0.89 | 0.83 | 0.61 | 0.62 | 0.56 | 2.58 | 2.34 | 1.65 | 1.88 | 2.69 |
| 3.85 | 0.88 | 0.90 | 0.63 | 0.65 | 0.71 | 2.69 | 2.25 | 1.90 | 2.10 | 2.57 |
| 3.95 | 0.86 | 1.01 | 0.71 | 0.70 | 0.76 | 2.51 | 2.24 | 2.09 | 2.13 | 2.61 |
| 4.05 | 0.85 | 1.06 | 0.73 | 0.77 | 0.81 | 2.36 | 1.94 | 2.06 | 2.19 | 2.39 |
| 4.15 | 0.85 | 1.16 | 0.79 | 0.83 | 0.83 | 2.10 | 1.74 | 1.93 | 1.95 | 2.26 |
| 4.25 | 0.86 | 1.20 | 0.85 | 0.92 | 0.88 | 1.75 | 1.45 | 1.91 | 1.82 | 1.99 |
| 4.35 | 0.86 | 1.20 | 0.93 | 0.99 | 1.03 | 1.36 | 1.18 | 1.68 | 1.67 | 1.65 |
| 4.45 | 0.88 | 1.22 | 0.98 | 1.04 | 1.01 | 1.15 | 1.02 | 1.44 | 1.48 | 1.23 |
| 4.55 | 0.89 | 1.21 | 1.05 | 1.14 | 1.07 | 0.95 | 0.90 | 1.25 | 1.19 | 1.11 |
| 4.65 | 0.93 | 1.19 | 1.15 | 1.19 | 1.16 | 0.82 | 0.75 | 1.12 | 1.12 | 0.94 |
| 4.75 | 0.94 | 1.16 | 1.19 | 1.24 | 1.15 | 0.78 | 0.73 | 1.00 | 0.97 | 0.86 |
| 4.85 | 0.95 | 1.13 | 1.25 | 1.24 | 1.17 | 0.68 | 0.69 | 0.83 | 0.81 | 0.80 |
| 4.95 | 0.99 | 1.07 | 1.27 | 1.27 | 1.16 | 0.66 | 0.63 | 0.78 | 0.70 | 0.67 |
| 5.05 | 0.99 | 1.04 | 1.28 | 1.26 | 1.15 | 0.59 | 0.63 | 0.74 | 0.67 | 0.66 |
| 5.15 | 1.02 | 1.02 | 1.25 | 1.21 | 1.21 | 0.62 | 0.68 | 0.74 | 0.66 | 0.58 |
| 5.25 | 1.04 | 1.01 | 1.20 | 1.18 | 1.17 | 0.64 | 0.67 | 0.76 | 0.70 | 0.69 |
| 5.35 | 1.05 | 0.99 | 1.15 | 1.14 | 1.18 | 0.63 | 0.65 | 0.65 | 0.61 | 0.60 |
| 5.45 | 1.05 | 1.00 | 1.12 | 1.09 | 1.19 | 0.67 | 0.65 | 0.64 | 0.59 | 0.56 |
| 5.55 | 1.06 | 0.99 | 1.06 | 1.05 | 1.06 | 0.67 | 0.74 | 0.67 | 0.63 | 0.65 |
| 5.65 | 1.06 | 1.02 | 1.01 | 1.01 | 1.20 | 0.71 | 0.73 | 0.60 | 0.63 | 0.66 |
| 5.75 | 1.06 | 1.03 | 1.00 | 1.00 | 1.16 | 0.76 | 0.78 | 0.66 | 0.62 | 0.67 |
| 5.85 | 1.05 | 1.03 | 0.96 | 0.99 | 1.12 | 0.76 | 0.84 | 0.67 | 0.67 | 0.67 |
| 5.95 | 1.04 | 1.03 | 0.95 | 0.96 | 1.11 | 0.82 | 0.87 | 0.76 | 0.70 | 0.74 |

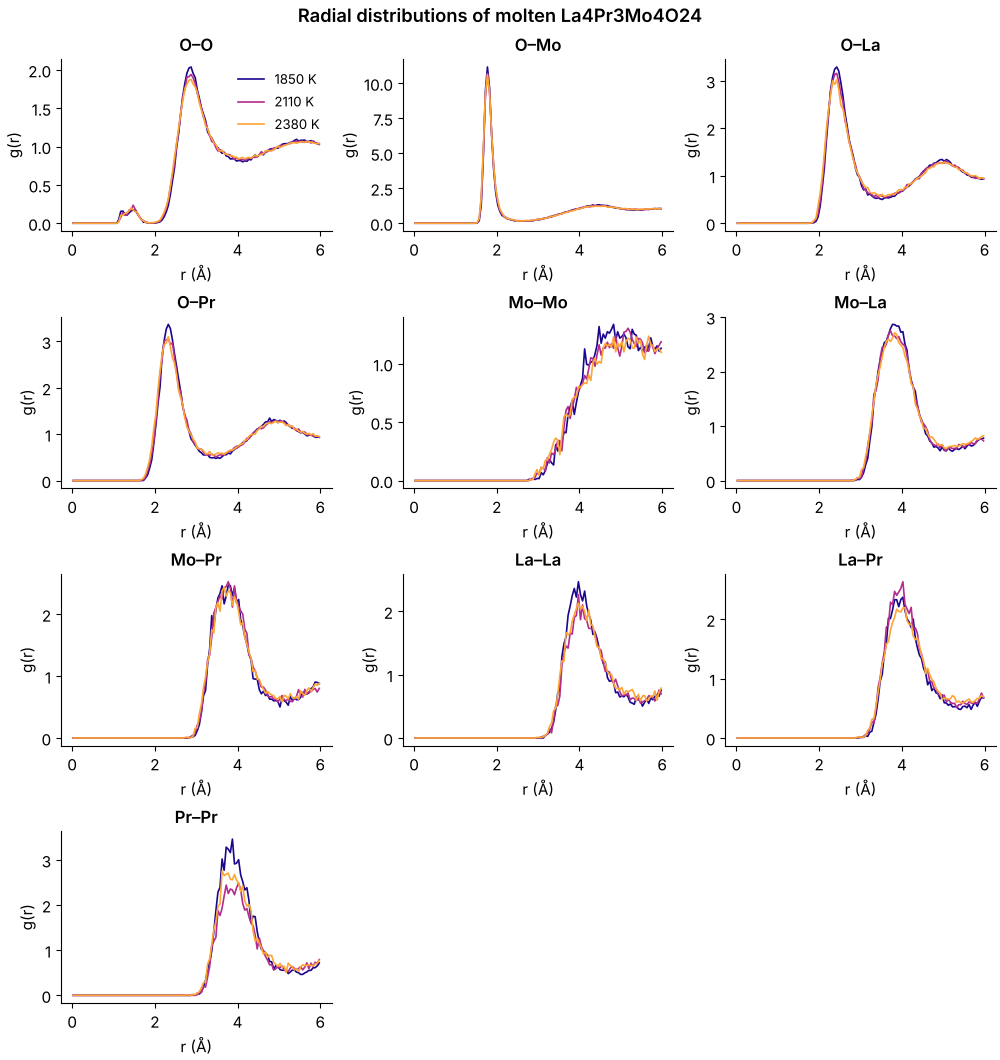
The radial distribution of each pair of elements in molten La4Pr3Mo4O24, at 1850, 2110 and 2380 K.

The number of neighbours is the integral of 4πr²ρ g(r) out to the minimum after the first peak, on the finer steps. A peak under 0.8 doesn't count, and a pair is left out unless g(r), smoothed, then falls to under 1 and under 0.6 of the peak within the range gathered.

| T (K) | Pair | Peak (Å) | Height | Minimum (Å) | Of the second round the first | Of the first round the second |
| --- | --- | --- | --- | --- | --- | --- |
| 1850 | O–O | 2.88 | 2.0 | 4.15 | 11.16 | 11.16 |
| 2110 | O–O | 2.88 | 1.9 | 4.15 | 11.02 | 11.02 |
| 2380 | O–O | 2.88 | 1.9 | 4.15 | 10.73 | 10.73 |
| 1850 | O–Mo | 1.78 | 11.2 | 2.60 | 0.75 | 4.53 |
| 2110 | O–Mo | 1.78 | 10.7 | 2.70 | 0.77 | 4.60 |
| 2380 | O–Mo | 1.78 | 10.6 | 2.60 | 0.75 | 4.50 |
| 1850 | O–La | 2.43 | 3.3 | 3.55 | 1.33 | 7.96 |
| 2110 | O–La | 2.43 | 3.2 | 3.65 | 1.37 | 8.22 |
| 2380 | O–La | 2.43 | 3.0 | 3.60 | 1.31 | 7.86 |
| 1850 | O–Pr | 2.33 | 3.4 | 3.50 | 0.95 | 7.63 |
| 2110 | O–Pr | 2.33 | 3.1 | 3.50 | 0.95 | 7.56 |
| 2380 | O–Pr | 2.33 | 3.1 | 3.45 | 0.90 | 7.21 |
| 1850 | Mo–La | 3.78 | 2.9 | 5.25 | 4.39 | 4.39 |
| 2110 | Mo–La | 3.73 | 2.7 | 5.10 | 4.11 | 4.11 |
| 2380 | Mo–La | 3.83 | 2.7 | 5.10 | 3.96 | 3.96 |
| 1850 | Mo–Pr | 3.78 | 2.5 | 5.05 | 2.71 | 3.62 |
| 2110 | Mo–Pr | 3.78 | 2.5 | 5.30 | 3.03 | 4.04 |
| 2380 | Mo–Pr | 3.68 | 2.4 | 5.05 | 2.65 | 3.54 |
| 1850 | La–La | 3.98 | 2.5 | 5.55 | 4.23 | 4.23 |
| 2110 | La–La | 3.98 | 2.3 | 5.55 | 3.97 | 3.97 |
| 2380 | La–La | 3.98 | 2.1 | 5.65 | 4.21 | 4.21 |
| 1850 | La–Pr | 4.03 | 2.4 | 5.40 | 2.95 | 3.93 |
| 2110 | La–Pr | 4.03 | 2.6 | 5.35 | 3.10 | 4.13 |
| 2380 | La–Pr | 4.08 | 2.2 | 5.45 | 2.97 | 3.96 |
| 1850 | Pr–Pr | 3.88 | 3.5 | 5.55 | 3.80 | 3.80 |
| 2110 | Pr–Pr | 4.03 | 2.5 | 5.20 | 2.85 | 2.85 |
| 2380 | Pr–Pr | 3.62 | 2.8 | 5.45 | 3.34 | 3.34 |

The same integral, out to about a covalent bond's length, shows bonds between elements that were given negative nominal charges, which those charges don't allow for. The crystal's are counted for as many atoms.

| T (K) | Pair | Within (Å) | Bonds in the box |
| --- | --- | --- | --- |
| crystal at rest | O–O | 1.70 | 12.0 |
| 1850 | O–O | 1.70 | 10.5 |
| 2110 | O–O | 1.70 | 10.7 |
| 2380 | O–O | 1.70 | 10.0 |

## Diffusion

The mean squared displacement of O, in Å²:

| Time (ps) | 1850 K | 2110 K | 2380 K |
| --- | --- | --- | --- |
| 0.1 | 0.59 | 0.70 | 0.83 |
| 0.2 | 1.02 | 1.25 | 1.52 |
| 0.3 | 1.35 | 1.68 | 2.08 |
| 0.4 | 1.63 | 2.06 | 2.60 |
| 0.7 | 2.31 | 3.04 | 3.96 |
| 1.2 | 3.28 | 4.44 | 5.97 |
| 1.9 | 4.51 | 6.26 | 8.60 |
| 3.1 | 6.51 | 9.15 | 12.80 |
| 5.0 | 9.33 | 13.39 | 19.19 |
| 7.5 | 12.85 | 18.75 | 27.09 |
| 10.0 | 16.48 | 24.06 | 34.69 |
| 12.5 | 19.93 | 29.15 | 42.94 |
| 15.0 | 23.17 | 33.95 | 51.04 |
| 17.5 | 26.78 | 38.51 | 59.17 |
| 20.0 | 30.50 | 42.77 | 66.97 |

The mean squared displacement of Mo, in Å²:

| Time (ps) | 1850 K | 2110 K | 2380 K |
| --- | --- | --- | --- |
| 0.1 | 0.21 | 0.25 | 0.28 |
| 0.2 | 0.47 | 0.57 | 0.67 |
| 0.3 | 0.64 | 0.81 | 0.98 |
| 0.4 | 0.78 | 1.00 | 1.26 |
| 0.7 | 1.10 | 1.50 | 1.99 |
| 1.2 | 1.54 | 2.18 | 3.03 |
| 1.9 | 2.08 | 3.09 | 4.46 |
| 3.1 | 3.02 | 4.57 | 6.75 |
| 5.0 | 4.35 | 6.91 | 10.62 |
| 7.5 | 6.18 | 10.07 | 15.41 |
| 10.0 | 8.08 | 13.19 | 19.90 |
| 12.5 | 9.78 | 16.09 | 24.48 |
| 15.0 | 11.17 | 18.68 | 29.04 |
| 17.5 | 12.74 | 21.28 | 33.92 |
| 20.0 | 14.79 | 23.16 | 38.64 |

The mean squared displacement of La, in Å²:

| Time (ps) | 1850 K | 2110 K | 2380 K |
| --- | --- | --- | --- |
| 0.1 | 0.22 | 0.26 | 0.29 |
| 0.2 | 0.47 | 0.58 | 0.68 |
| 0.3 | 0.65 | 0.82 | 1.01 |
| 0.4 | 0.79 | 1.00 | 1.29 |
| 0.7 | 1.11 | 1.47 | 2.04 |
| 1.2 | 1.54 | 2.12 | 3.13 |
| 1.9 | 2.09 | 3.02 | 4.58 |
| 3.1 | 2.94 | 4.47 | 7.12 |
| 5.0 | 4.30 | 6.76 | 11.02 |
| 7.5 | 6.05 | 9.67 | 16.04 |
| 10.0 | 8.11 | 12.55 | 21.25 |
| 12.5 | 10.07 | 15.05 | 25.98 |
| 15.0 | 11.92 | 17.67 | 30.79 |
| 17.5 | 13.68 | 20.10 | 35.78 |
| 20.0 | 15.77 | 22.25 | 40.30 |

The mean squared displacement of Pr, in Å²:

| Time (ps) | 1850 K | 2110 K | 2380 K |
| --- | --- | --- | --- |
| 0.1 | 0.21 | 0.25 | 0.29 |
| 0.2 | 0.46 | 0.56 | 0.67 |
| 0.3 | 0.64 | 0.80 | 0.99 |
| 0.4 | 0.77 | 0.99 | 1.26 |
| 0.7 | 1.08 | 1.49 | 1.97 |
| 1.2 | 1.50 | 2.19 | 3.04 |
| 1.9 | 2.05 | 3.13 | 4.52 |
| 3.1 | 3.00 | 4.66 | 7.02 |
| 5.0 | 4.56 | 7.06 | 10.79 |
| 7.5 | 6.57 | 10.29 | 15.66 |
| 10.0 | 8.67 | 13.90 | 20.62 |
| 12.5 | 10.51 | 16.79 | 25.04 |
| 15.0 | 12.51 | 20.34 | 29.43 |
| 17.5 | 14.73 | 23.33 | 34.78 |
| 20.0 | 17.18 | 27.24 | 40.55 |

D is a sixth of the slope between a tenth and four tenths of the run, with an error from resampling the atoms. The table has it in 10⁻⁵ cm²/s, which is a tenth of an Å²/ps.

| Element | 1850 K | 2110 K | 2380 K |
| --- | --- | --- | --- |
| O | 2.34 ± 0.12 | 3.28 ± 0.12 | 5.33 ± 0.20 |
| Mo | 1.13 ± 0.10 | 1.83 ± 0.12 | 3.10 ± 0.28 |
| La | 1.27 ± 0.11 | 1.73 ± 0.15 | 3.26 ± 0.29 |
| Pr | 1.38 ± 0.15 | 2.22 ± 0.28 | 3.25 ± 0.37 |

No ionic conductivity is given for a run that isn't fluid, or in which 3% of the anions or more are bonded to one another.

## Viscosity

The viscosity is V/kT times the integral of a shear stress's correlation with itself. Five independent shear stresses were followed, each in two halves of the run, and the error is the standard error of those ten. The table has the integral in mPa s against its upper limit.

| Limit (ps) | 1850 K | 2110 K | 2380 K |
| --- | --- | --- | --- |
| 0.2 | 2.93 ± 0.13 | 2.30 ± 0.15 | 2.20 ± 0.08 |
| 0.4 | 4.09 ± 0.24 | 2.84 ± 0.24 | 2.60 ± 0.11 |
| 0.6 | 5.13 ± 0.38 | 3.25 ± 0.33 | 2.84 ± 0.19 |
| 0.8 | 5.83 ± 0.49 | 3.38 ± 0.39 | 3.04 ± 0.24 |
| 1.0 | 6.53 ± 0.61 | 3.63 ± 0.46 | 3.02 ± 0.30 |
| 1.2 | 6.96 ± 0.71 | 3.72 ± 0.49 | 3.11 ± 0.37 |
| 1.4 | 7.60 ± 0.80 | 3.71 ± 0.55 | 3.31 ± 0.46 |
| 1.6 | 7.97 ± 0.90 | 3.77 ± 0.58 | 3.33 ± 0.52 |
| 1.8 | 8.31 ± 0.95 | 3.64 ± 0.64 | 3.51 ± 0.52 |
| 2.0 | 8.68 ± 0.98 | 3.65 ± 0.64 | 3.77 ± 0.60 |
| 2.2 | 8.89 ± 1.09 | 3.72 ± 0.66 | 4.00 ± 0.64 |
| 2.4 | 9.01 ± 1.22 | 3.86 ± 0.63 | 4.14 ± 0.71 |
| 2.6 | 9.24 ± 1.36 | 3.88 ± 0.64 | 4.29 ± 0.75 |
| 2.8 | 9.55 ± 1.47 | 4.01 ± 0.68 | 4.48 ± 0.78 |
| 3.0 | 9.99 ± 1.60 | 4.10 ± 0.63 | 4.57 ± 0.82 |
| 3.2 | 10.44 ± 1.75 | 4.15 ± 0.67 | 4.76 ± 0.87 |
| 3.4 | 10.72 ± 1.91 | 4.12 ± 0.67 | 4.84 ± 0.96 |
| 3.6 | 10.85 ± 2.08 | 4.08 ± 0.67 | 4.92 ± 0.98 |
| 3.8 | 10.90 ± 2.20 | 3.90 ± 0.73 | 5.07 ± 1.05 |
| 4.0 | 10.91 ± 2.31 | 3.95 ± 0.77 | 4.99 ± 1.12 |

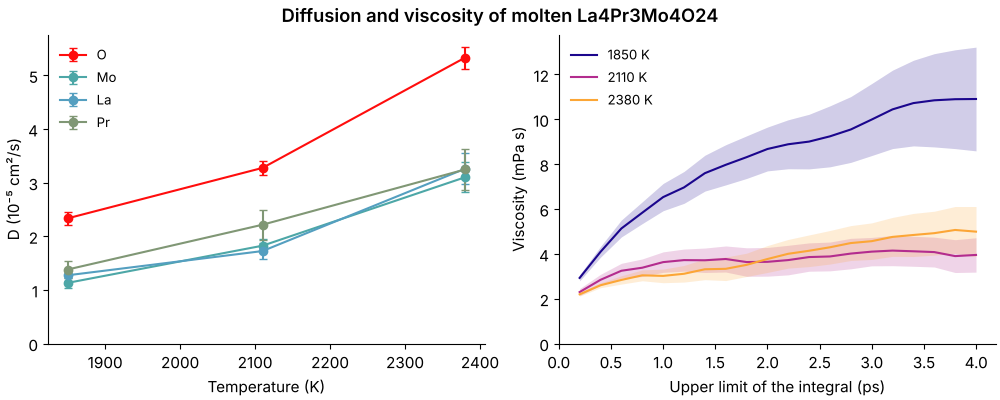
Each element's diffusion coefficient in molten La4Pr3Mo4O24 against temperature (left), and the Green–Kubo integral of its shear stress with its standard error (right). Its noise grows with the limit, so a viscosity is read from the first stretch that rises by under 15%, if there is one, and leaves out any later drift.

Noise grows with the limit, so the value taken is the mean over the first stretch, from 0.6, 1, 1.4 or 2 ps to twice that, in which the integral rises by under 15%. Half that stretch's change is added to its error in quadrature. Failing such a stretch the last is used, and gives only a lower limit if the rise is larger than the error. At 1850 K it is 9.92 ± 1.98 mPa s, from 2 to 4 ps. At 2110 K it is 3.50 ± 0.48 mPa s, from 0.6 to 1.2 ps. At 2380 K it is 3.00 ± 0.31 mPa s, from 0.6 to 1.2 ps.

In the runs of the melt the potential warned, for 45% of the configurations, that its answers are less reliable.
